# Local structure and the atoms' vibrations: Nb2V6SnO21, polymorph S2389

The nominal charges in Nb2V6SnO21 are Nb +5, V +5, Sn +2 and O -2.

The phonons here are calculated in the learned interatomic potential that was used for the structure search.

Total scattering and X-ray absorption fine structure see distances between atoms, blurred by vibration. Neighbours tend to move together, so the blur is less than their separate motions would give. For two atoms joined by the unit vector d, the mean square relative displacement is σ² = d·U₁·d + d·U₂·d − 2⟨(d·u₁)(d·u₂)⟩, where U is an atom's own mean square displacement and the last term is summed over all the phonons with their phases.

## Polymorph S2389

The phonons are the learned potential's, from a supercell of 2940 atoms and a mesh of 8×6×6 wave vectors. Distances are those of its static structure, with no thermal expansion.

### Near contacts

Each row is a set of contacts that symmetry makes equal, in the first shell of its two elements. Two elements are listed if their shortest distance is within 1.25 times the larger of their nearest-neighbour distances. A shell ends at the widest gap in their distances that begins within 1.35 times the shortest. σ² is in Å². The last column is the share of the two atoms' separate motion at 300 K that their moving together removes.

| Pair | Length (Å) | In the primitive cell | σ² at 20 K | σ² at 100 K | σ² at 200 K | σ² at 300 K | σ² at 450 K | σ² at 600 K | Correlation |
| --- | --- | --- | --- | --- | --- | --- | --- | --- | --- |
| V–O | 1.646 | 1 | 0.0016 | 0.0016 | 0.0017 | 0.0018 | 0.0020 | 0.0023 | 89% |
| V–O | 1.646 | 1 | 0.0016 | 0.0016 | 0.0017 | 0.0017 | 0.0020 | 0.0023 | 89% |
| V–O | 1.651 | 1 | 0.0016 | 0.0016 | 0.0016 | 0.0016 | 0.0018 | 0.0021 | 88% |
| V–O | 1.656 | 1 | 0.0016 | 0.0016 | 0.0016 | 0.0017 | 0.0018 | 0.0021 | 89% |
| V–O | 1.658 | 1 | 0.0016 | 0.0016 | 0.0016 | 0.0017 | 0.0019 | 0.0022 | 90% |
| V–O | 1.661 | 1 | 0.0016 | 0.0016 | 0.0016 | 0.0017 | 0.0019 | 0.0022 | 88% |
| V–O | 1.668 | 1 | 0.0017 | 0.0017 | 0.0017 | 0.0018 | 0.0020 | 0.0023 | 89% |
| V–O | 1.670 | 1 | 0.0017 | 0.0018 | 0.0019 | 0.0020 | 0.0023 | 0.0028 | 85% |
| V–O | 1.675 | 1 | 0.0015 | 0.0015 | 0.0016 | 0.0016 | 0.0018 | 0.0021 | 84% |
| V–O | 1.675 | 1 | 0.0016 | 0.0016 | 0.0016 | 0.0017 | 0.0019 | 0.0022 | 84% |
| V–O | 1.678 | 1 | 0.0017 | 0.0018 | 0.0019 | 0.0020 | 0.0023 | 0.0027 | 88% |
| V–O | 1.678 | 1 | 0.0018 | 0.0018 | 0.0020 | 0.0021 | 0.0025 | 0.0030 | 84% |
| V–O | 1.682 | 1 | 0.0018 | 0.0018 | 0.0019 | 0.0021 | 0.0024 | 0.0029 | 87% |
| V–O | 1.687 | 1 | 0.0016 | 0.0016 | 0.0016 | 0.0017 | 0.0020 | 0.0023 | 86% |
| V–O | 1.687 | 1 | 0.0016 | 0.0016 | 0.0017 | 0.0018 | 0.0020 | 0.0023 | 86% |
| V–O | 1.687 | 1 | 0.0017 | 0.0017 | 0.0017 | 0.0018 | 0.0020 | 0.0024 | 88% |
| V–O | 1.688 | 1 | 0.0016 | 0.0016 | 0.0016 | 0.0017 | 0.0019 | 0.0022 | 84% |
| V–O | 1.694 | 1 | 0.0017 | 0.0017 | 0.0017 | 0.0018 | 0.0020 | 0.0024 | 88% |
| V–O | 1.696 | 1 | 0.0017 | 0.0017 | 0.0017 | 0.0018 | 0.0020 | 0.0023 | 87% |
| V–O | 1.697 | 1 | 0.0017 | 0.0017 | 0.0017 | 0.0018 | 0.0021 | 0.0024 | 88% |
| V–O | 1.699 | 1 | 0.0017 | 0.0017 | 0.0017 | 0.0018 | 0.0021 | 0.0024 | 88% |
| V–O | 1.703 | 1 | 0.0019 | 0.0020 | 0.0021 | 0.0024 | 0.0028 | 0.0034 | 84% |
| V–O | 1.708 | 1 | 0.0019 | 0.0020 | 0.0021 | 0.0024 | 0.0029 | 0.0035 | 84% |
| V–O | 1.745 | 1 | 0.0019 | 0.0019 | 0.0020 | 0.0022 | 0.0026 | 0.0030 | 81% |
| V–O | 1.746 | 1 | 0.0021 | 0.0021 | 0.0023 | 0.0026 | 0.0031 | 0.0038 | 83% |
| V–O | 1.746 | 1 | 0.0018 | 0.0018 | 0.0019 | 0.0021 | 0.0024 | 0.0029 | 84% |
| V–O | 1.747 | 1 | 0.0020 | 0.0021 | 0.0022 | 0.0025 | 0.0031 | 0.0037 | 76% |
| V–O | 1.749 | 1 | 0.0020 | 0.0020 | 0.0021 | 0.0023 | 0.0028 | 0.0034 | 79% |
| V–O | 1.753 | 1 | 0.0021 | 0.0022 | 0.0024 | 0.0026 | 0.0032 | 0.0040 | 82% |
| V–O | 1.756 | 1 | 0.0019 | 0.0019 | 0.0020 | 0.0022 | 0.0026 | 0.0031 | 83% |
| V–O | 1.756 | 1 | 0.0020 | 0.0020 | 0.0021 | 0.0024 | 0.0029 | 0.0035 | 79% |
| V–O | 1.764 | 1 | 0.0020 | 0.0020 | 0.0022 | 0.0025 | 0.0030 | 0.0036 | 81% |
| V–O | 1.767 | 1 | 0.0020 | 0.0020 | 0.0021 | 0.0023 | 0.0028 | 0.0034 | 79% |
| V–O | 1.771 | 1 | 0.0021 | 0.0021 | 0.0023 | 0.0026 | 0.0031 | 0.0038 | 79% |
| V–O | 1.772 | 1 | 0.0021 | 0.0021 | 0.0023 | 0.0026 | 0.0032 | 0.0039 | 78% |
| V–O | 1.772 | 1 | 0.0020 | 0.0021 | 0.0022 | 0.0025 | 0.0031 | 0.0037 | 80% |
| V–O | 1.773 | 1 | 0.0020 | 0.0021 | 0.0022 | 0.0025 | 0.0030 | 0.0037 | 79% |
| V–O | 1.784 | 1 | 0.0022 | 0.0022 | 0.0024 | 0.0026 | 0.0032 | 0.0039 | 84% |
| V–O | 1.784 | 1 | 0.0020 | 0.0020 | 0.0021 | 0.0024 | 0.0029 | 0.0034 | 80% |
| V–O | 1.785 | 1 | 0.0022 | 0.0023 | 0.0024 | 0.0027 | 0.0033 | 0.0041 | 84% |
| V–O | 1.929 | 1 | 0.0025 | 0.0026 | 0.0029 | 0.0035 | 0.0045 | 0.0056 | 67% |
| V–O | 1.952 | 1 | 0.0030 | 0.0030 | 0.0035 | 0.0042 | 0.0055 | 0.0069 | 70% |
| V–O | 1.957 | 1 | 0.0028 | 0.0029 | 0.0034 | 0.0041 | 0.0054 | 0.0068 | 60% |
| V–O | 1.968 | 1 | 0.0032 | 0.0036 | 0.0046 | 0.0059 | 0.0081 | 0.0104 | 55% |
| V–O | 1.970 | 1 | 0.0034 | 0.0039 | 0.0052 | 0.0067 | 0.0093 | 0.0121 | 48% |
| V–O | 1.978 | 1 | 0.0032 | 0.0033 | 0.0038 | 0.0047 | 0.0062 | 0.0078 | 68% |
| V–O | 1.982 | 1 | 0.0033 | 0.0034 | 0.0039 | 0.0048 | 0.0064 | 0.0082 | 67% |
| V–O | 1.991 | 1 | 0.0032 | 0.0033 | 0.0038 | 0.0047 | 0.0063 | 0.0079 | 65% |
| V–O | 2.011 | 1 | 0.0034 | 0.0037 | 0.0046 | 0.0058 | 0.0080 | 0.0102 | 59% |
| V–O | 2.021 | 1 | 0.0034 | 0.0036 | 0.0044 | 0.0056 | 0.0076 | 0.0097 | 61% |
| V–O | 2.028 | 1 | 0.0032 | 0.0033 | 0.0039 | 0.0049 | 0.0065 | 0.0083 | 63% |
| V–O | 2.029 | 1 | 0.0032 | 0.0033 | 0.0039 | 0.0048 | 0.0065 | 0.0083 | 63% |
| Nb–O | 1.801 | 1 | 0.0015 | 0.0015 | 0.0015 | 0.0016 | 0.0018 | 0.0021 | 85% |
| Nb–O | 1.804 | 1 | 0.0016 | 0.0016 | 0.0017 | 0.0018 | 0.0021 | 0.0024 | 87% |
| Nb–O | 1.822 | 1 | 0.0016 | 0.0016 | 0.0017 | 0.0018 | 0.0020 | 0.0024 | 90% |
| Nb–O | 1.828 | 1 | 0.0016 | 0.0016 | 0.0017 | 0.0018 | 0.0020 | 0.0024 | 90% |
| Nb–O | 1.836 | 1 | 0.0016 | 0.0016 | 0.0017 | 0.0018 | 0.0021 | 0.0025 | 87% |
| Nb–O | 1.847 | 1 | 0.0018 | 0.0018 | 0.0019 | 0.0021 | 0.0025 | 0.0030 | 80% |
| Nb–O | 1.884 | 1 | 0.0017 | 0.0018 | 0.0019 | 0.0021 | 0.0025 | 0.0030 | 84% |
| Nb–O | 1.890 | 1 | 0.0018 | 0.0018 | 0.0020 | 0.0022 | 0.0027 | 0.0032 | 83% |
| Nb–O | 1.895 | 1 | 0.0023 | 0.0024 | 0.0027 | 0.0032 | 0.0041 | 0.0051 | 78% |
| Nb–O | 1.897 | 1 | 0.0023 | 0.0023 | 0.0026 | 0.0030 | 0.0039 | 0.0048 | 79% |
| Nb–O | 1.909 | 1 | 0.0022 | 0.0022 | 0.0025 | 0.0029 | 0.0037 | 0.0046 | 70% |
| Nb–O | 1.944 | 1 | 0.0025 | 0.0026 | 0.0031 | 0.0038 | 0.0050 | 0.0064 | 62% |
| Nb–O | 1.944 | 1 | 0.0027 | 0.0029 | 0.0035 | 0.0044 | 0.0058 | 0.0074 | 69% |
| Nb–O | 1.948 | 1 | 0.0026 | 0.0028 | 0.0033 | 0.0041 | 0.0055 | 0.0070 | 60% |
| Nb–O | 1.950 | 1 | 0.0028 | 0.0030 | 0.0036 | 0.0045 | 0.0060 | 0.0076 | 68% |
| Nb–O | 1.969 | 1 | 0.0024 | 0.0025 | 0.0029 | 0.0036 | 0.0047 | 0.0059 | 66% |
| Nb–O | 2.023 | 1 | 0.0032 | 0.0036 | 0.0047 | 0.0061 | 0.0084 | 0.0109 | 57% |
| Nb–O | 2.035 | 1 | 0.0033 | 0.0037 | 0.0048 | 0.0063 | 0.0087 | 0.0113 | 56% |
| Nb–O | 2.082 | 1 | 0.0032 | 0.0035 | 0.0045 | 0.0058 | 0.0080 | 0.0103 | 61% |
| Nb–O | 2.095 | 1 | 0.0034 | 0.0038 | 0.0050 | 0.0066 | 0.0092 | 0.0119 | 56% |
| Sn–O | 1.998 | 1 | 0.0021 | 0.0021 | 0.0023 | 0.0027 | 0.0034 | 0.0042 | 79% |
| Sn–O | 2.003 | 1 | 0.0021 | 0.0022 | 0.0024 | 0.0027 | 0.0034 | 0.0042 | 79% |
| Sn–O | 2.004 | 1 | 0.0021 | 0.0022 | 0.0024 | 0.0027 | 0.0034 | 0.0042 | 79% |
| Sn–O | 2.017 | 1 | 0.0022 | 0.0023 | 0.0025 | 0.0030 | 0.0038 | 0.0048 | 76% |
| Sn–O | 2.031 | 1 | 0.0021 | 0.0022 | 0.0026 | 0.0031 | 0.0041 | 0.0051 | 69% |
| Sn–O | 2.036 | 1 | 0.0023 | 0.0024 | 0.0027 | 0.0032 | 0.0041 | 0.0052 | 75% |
| Sn–O | 2.037 | 1 | 0.0021 | 0.0022 | 0.0026 | 0.0032 | 0.0042 | 0.0052 | 68% |
| Sn–O | 2.042 | 1 | 0.0024 | 0.0024 | 0.0028 | 0.0033 | 0.0043 | 0.0054 | 75% |
| Sn–O | 2.044 | 1 | 0.0022 | 0.0023 | 0.0027 | 0.0033 | 0.0043 | 0.0054 | 68% |
| Sn–O | 2.046 | 1 | 0.0024 | 0.0025 | 0.0028 | 0.0034 | 0.0044 | 0.0055 | 74% |
| Sn–O | 2.051 | 1 | 0.0022 | 0.0023 | 0.0028 | 0.0034 | 0.0045 | 0.0056 | 67% |
| Sn–O | 2.053 | 1 | 0.0025 | 0.0026 | 0.0029 | 0.0035 | 0.0046 | 0.0058 | 73% |

Where a shell is narrow, a measurement sees its thermal σ² and the static variance of its lengths added together. By kind, and split at any gap of over 0.2 Å, these are:

| Pair | Contacts in the primitive cell | Mean length (Å) | Static variance (Å²) | Thermal σ² at 20 K (Å²) | At 300 K | Range of lengths (Å) | Range of σ² at 300 K |
| --- | --- | --- | --- | --- | --- | --- | --- |
| V–O | 52 | 1.776 | 0.0148 | 0.0021 | 0.0028 | 1.646 to 2.029 | 0.0016 to 0.0067 |
| Nb–O | 20 | 1.920 | 0.0074 | 0.0023 | 0.0035 | 1.801 to 2.095 | 0.0016 to 0.0066 |
| Sn–O | 12 | 2.030 | 0.0004 | 0.0022 | 0.0031 | 1.998 to 2.053 | 0.0027 to 0.0035 |

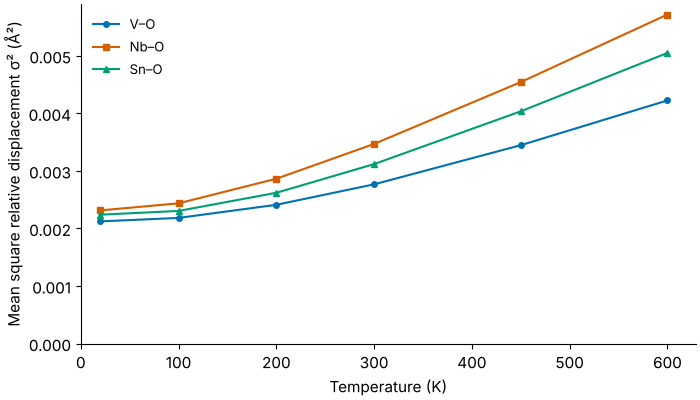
The mean σ² of each kind of near contact in S2389. A stiff bond has a small value that rises slowly.

### Pair distribution

Every pair within 13.5 Å adds a Gaussian of variance σ² at its distance. With ρᵢⱼ(r) the pairs of two elements per Å and per atom, each counted from both of its atoms, ρ the atoms per Å³ and w an element's weight, G(r) = Σ wᵢ·wⱼ·ρᵢⱼ(r)/(⟨w⟩²·r) − 4πr·ρ. Here ρ = 1/13.607. For X-rays w is taken as the atomic number, and for neutrons it is the natural element's scattering length in pymatgen's table. That length is negative for V, whose pairs with the other elements give negative peaks. At 300 K, in 1/Å²:

| r (Å) | X-rays | neutrons |
| --- | --- | --- |
| 1.20 | −1.11 | −1.11 |
| 1.30 | −1.20 | −1.20 |
| 1.40 | −1.29 | −1.29 |
| 1.50 | −1.38 | −1.39 |
| 1.60 | −0.58 | −1.58 |
| 1.70 | 2.49 | −2.00 |
| 1.80 | 1.71 | 0.08 |
| 1.90 | 1.13 | 0.90 |
| 2.00 | 2.39 | 1.41 |
| 2.10 | −0.02 | −0.36 |
| 2.20 | −1.86 | −1.86 |
| 2.30 | −2.12 | −2.11 |
| 2.40 | −2.21 | −2.21 |
| 2.50 | −2.28 | −2.16 |
| 2.60 | −2.11 | −0.91 |
| 2.70 | −1.35 | 3.40 |
| 2.80 | −0.79 | 6.61 |
| 2.90 | −1.23 | 4.61 |
| 3.00 | −1.82 | 1.48 |
| 3.10 | −1.99 | 0.11 |
| 3.20 | −1.81 | −0.34 |
| 3.30 | −0.59 | −0.79 |
| 3.40 | 2.56 | −1.15 |
| 3.50 | 2.89 | −1.31 |
| 3.60 | 1.13 | −1.44 |
| 3.70 | 1.85 | −1.20 |
| 3.80 | 0.19 | −0.63 |
| 3.90 | −0.54 | −0.40 |
| 4.00 | −0.05 | −0.27 |
| 4.10 | 1.26 | −0.31 |
| 4.20 | 2.29 | −0.41 |
| 4.30 | 1.83 | −0.51 |
| 4.40 | 0.76 | −0.75 |
| 4.50 | 0.23 | −0.84 |
| 4.60 | 0.38 | −0.56 |
| 4.70 | 1.08 | −0.16 |
| 4.80 | 2.01 | 0.25 |
| 4.90 | 1.44 | 0.51 |
| 5.00 | −0.88 | 0.51 |
| 5.10 | −2.02 | 0.80 |
| 5.20 | −1.11 | 1.71 |
| 5.30 | 0.33 | 2.73 |
| 5.40 | 0.33 | 2.81 |
| 5.50 | −0.81 | 1.75 |
| 5.60 | −1.44 | 0.35 |
| 5.70 | −1.42 | −0.71 |
| 5.80 | −1.72 | −1.44 |
| 5.90 | −1.95 | −1.80 |
| 6.00 | −1.30 | −1.85 |
| 6.10 | −1.15 | −1.74 |
| 6.20 | −1.51 | −1.53 |
| 6.30 | −1.07 | −1.10 |
| 6.40 | −0.38 | −0.75 |
| 6.50 | −0.45 | −0.63 |
| 6.60 | 0.02 | −0.09 |
| 6.70 | 1.40 | 0.98 |
| 6.80 | 2.13 | 1.71 |
| 6.90 | 1.90 | 1.44 |
| 7.00 | 1.11 | 0.51 |
| 7.10 | 1.05 | −0.07 |
| 7.20 | 1.66 | 0.02 |
| 7.30 | 1.41 | 0.31 |
| 7.40 | −0.02 | 0.29 |
| 7.50 | −0.62 | −0.02 |
| 7.60 | 0.73 | −0.19 |
| 7.70 | 2.33 | −0.02 |
| 7.80 | 2.20 | 0.15 |
| 7.90 | 0.91 | 0.31 |
| 8.00 | −0.25 | 0.46 |

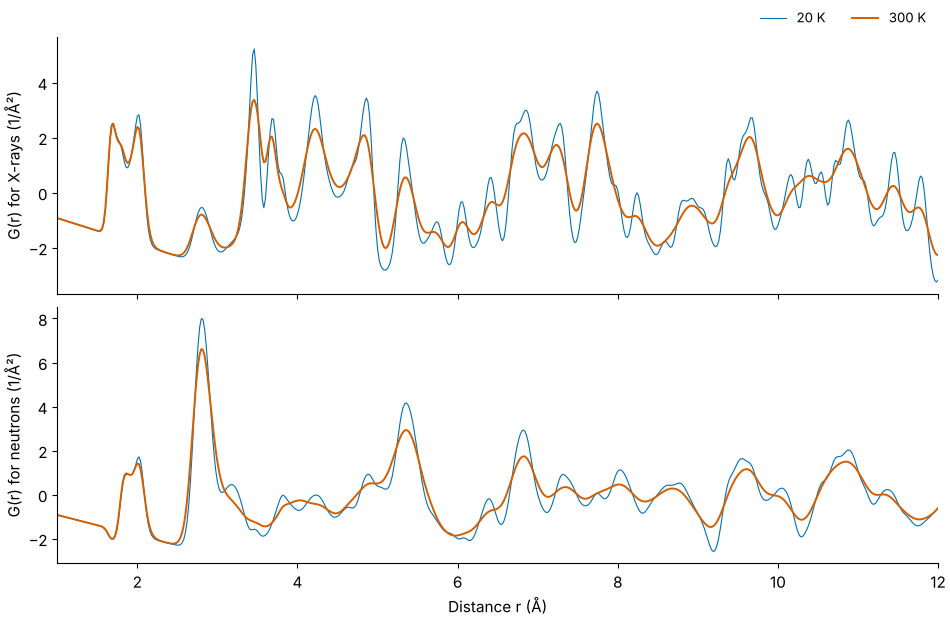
The reduced pair distribution function of S2389 at 20 and 300 K, weighted for X-rays and for neutrons. The peaks' widths come from harmonic vibration alone, with no instrument's blur.

### Kinetic energies and isotopes

An atom's kinetic energy K is half of its share of every mode's energy, and its mean force constant is its mass times its mean square angular frequency. K exceeds the classical 3kT/2 by an amount that, when hot, goes as the force constant over the mass, so among one element's sites the stiffest draws the heavy isotopes most. Modes too soft to count elsewhere are given their classical energy here. For a nominal isotope one unit heavier than the element's mean mass m, whether or not it has one, ln β = (K/kT − 3/2)/(m + 1), to first order in the mass. For the first site below at 300 K that is (54.041/25.852 − 1.5)/(16.00 + 1) = 34.73×10⁻³. Between two phases at equilibrium the difference of their 1000 ln β is the vibrational part of the fractionation, per thousand. In the heaviest elements the nucleus's size matters more.

| Element | Atoms | Nearest neighbour (Å) | K at 20 K (meV) | K at 300 K | K at 600 K | Force constant (N/m) | 1000 ln β at 300 K | At 600 K |
| --- | --- | --- | --- | --- | --- | --- | --- | --- |
| O | 1 | 1.708 | 38.747 | 54.041 | 86.183 | 231 | 34.73 | 9.82 |
| O | 1 | 1.694 | 41.601 | 55.949 | 87.334 | 262 | 39.07 | 11.13 |
| O | 1 | 1.746 | 38.610 | 53.658 | 85.888 | 222 | 33.86 | 9.48 |
| O | 1 | 1.696 | 41.533 | 55.963 | 87.346 | 263 | 39.11 | 11.14 |
| O | 1 | 1.687 | 39.047 | 55.306 | 87.168 | 260 | 37.61 | 10.94 |
| O | 1 | 1.747 | 36.754 | 52.906 | 85.570 | 215 | 32.15 | 9.12 |
| O | 1 | 1.687 | 38.817 | 55.118 | 87.040 | 257 | 37.18 | 10.79 |
| O | 1 | 1.749 | 37.104 | 53.178 | 85.722 | 219 | 32.77 | 9.29 |
| O | 1 | 1.785 | 39.774 | 54.167 | 86.117 | 227 | 35.02 | 9.74 |
| O | 1 | 1.646 | 40.091 | 55.391 | 87.113 | 258 | 37.80 | 10.87 |
| O | 1 | 1.682 | 39.739 | 54.778 | 86.647 | 244 | 36.41 | 10.34 |
| O | 1 | 1.699 | 41.310 | 55.720 | 87.177 | 258 | 38.55 | 10.95 |
| O | 1 | 1.771 | 35.816 | 52.942 | 85.661 | 218 | 32.23 | 9.22 |
| O | 1 | 1.746 | 37.371 | 54.509 | 86.708 | 248 | 35.80 | 10.41 |
| O | 1 | 1.753 | 38.907 | 53.703 | 85.893 | 222 | 33.96 | 9.49 |
| O | 1 | 1.836 | 42.192 | 56.183 | 87.410 | 263 | 39.61 | 11.21 |
| O | 1 | 1.703 | 39.144 | 54.268 | 86.316 | 234 | 35.25 | 9.97 |
| O | 1 | 1.697 | 42.250 | 56.406 | 87.597 | 269 | 40.11 | 11.42 |
| O | 1 | 1.675 | 39.447 | 55.740 | 87.486 | 270 | 38.60 | 11.30 |
| O | 1 | 1.767 | 37.410 | 53.405 | 85.856 | 222 | 33.28 | 9.44 |
| O | 1 | 1.688 | 39.007 | 55.385 | 87.233 | 263 | 37.79 | 11.01 |
| O | 1 | 1.847 | 37.407 | 53.536 | 85.975 | 226 | 33.58 | 9.58 |
| O | 1 | 1.678 | 40.301 | 55.227 | 86.930 | 252 | 37.43 | 10.67 |
| O | 1 | 1.828 | 42.486 | 56.357 | 87.500 | 266 | 40.00 | 11.31 |
| O | 1 | 1.784 | 40.047 | 54.374 | 86.244 | 230 | 35.49 | 9.88 |
| O | 1 | 1.646 | 40.007 | 55.382 | 87.118 | 258 | 37.78 | 10.88 |
| O | 1 | 1.764 | 36.304 | 53.401 | 85.964 | 227 | 33.28 | 9.57 |
| O | 1 | 1.756 | 37.007 | 53.997 | 86.353 | 238 | 34.63 | 10.01 |
| O | 1 | 1.651 | 39.976 | 55.404 | 87.137 | 258 | 37.83 | 10.90 |
| O | 1 | 1.661 | 40.596 | 55.476 | 87.109 | 257 | 38.00 | 10.87 |
| O | 1 | 1.656 | 39.902 | 55.227 | 87.000 | 254 | 37.43 | 10.75 |
| O | 1 | 1.804 | 40.463 | 55.059 | 86.765 | 246 | 37.05 | 10.48 |
| O | 1 | 1.678 | 36.674 | 53.205 | 85.786 | 221 | 32.83 | 9.36 |
| O | 1 | 1.801 | 39.331 | 55.098 | 86.952 | 253 | 37.14 | 10.69 |
| O | 1 | 1.670 | 37.430 | 53.691 | 86.095 | 230 | 33.94 | 9.72 |
| O | 1 | 1.675 | 38.619 | 54.576 | 86.639 | 245 | 35.95 | 10.33 |
| O | 1 | 1.668 | 40.387 | 55.167 | 86.871 | 250 | 37.29 | 10.60 |
| O | 1 | 1.687 | 41.493 | 55.875 | 87.296 | 261 | 38.91 | 11.08 |
| O | 1 | 1.658 | 40.643 | 55.565 | 87.164 | 258 | 38.20 | 10.93 |
| O | 1 | 1.822 | 42.819 | 56.553 | 87.618 | 269 | 40.45 | 11.45 |
| O | 1 | 1.756 | 36.697 | 53.639 | 86.115 | 231 | 33.82 | 9.74 |
| O | 1 | 1.745 | 36.763 | 53.776 | 86.202 | 233 | 34.13 | 9.84 |
| V | 1 | 1.678 | 38.893 | 54.559 | 86.475 | 758 | 11.75 | 3.32 |
| V | 1 | 1.661 | 39.060 | 54.564 | 86.467 | 757 | 11.76 | 3.32 |
| V | 1 | 1.658 | 38.531 | 54.342 | 86.350 | 748 | 11.59 | 3.27 |
| V | 1 | 1.646 | 39.234 | 54.782 | 86.610 | 770 | 11.92 | 3.37 |
| V | 1 | 1.668 | 38.591 | 54.354 | 86.360 | 749 | 11.60 | 3.28 |
| V | 1 | 1.646 | 38.768 | 54.464 | 86.417 | 753 | 11.68 | 3.30 |
| V | 1 | 1.682 | 38.876 | 54.536 | 86.462 | 757 | 11.74 | 3.32 |
| V | 1 | 1.929 | 25.435 | 45.115 | 80.869 | 272 | 4.72 | 1.23 |
| V | 1 | 1.952 | 25.227 | 45.049 | 80.835 | 269 | 4.67 | 1.22 |
| V | 1 | 1.651 | 37.594 | 53.830 | 86.047 | 721 | 11.21 | 3.16 |
| V | 1 | 1.656 | 37.631 | 53.880 | 86.081 | 724 | 11.25 | 3.17 |
| V | 1 | 1.675 | 38.977 | 54.644 | 86.540 | 764 | 11.82 | 3.35 |
| Nb | 1 | 1.895 | 19.843 | 43.538 | 80.091 | 383 | 1.96 | 0.52 |
| Nb | 1 | 1.897 | 20.548 | 43.832 | 80.244 | 406 | 2.08 | 0.55 |
| Nb | 1 | 1.804 | 25.872 | 47.156 | 82.170 | 707 | 3.45 | 0.95 |
| Nb | 1 | 1.801 | 26.119 | 47.400 | 82.327 | 733 | 3.55 | 0.98 |
| Sn | 1 | 2.003 | 18.527 | 42.827 | 79.679 | 407 | 1.31 | 0.34 |
| Sn | 1 | 1.998 | 18.394 | 42.778 | 79.653 | 402 | 1.29 | 0.34 |

## Limits

The motion is harmonic, so the peaks are symmetric. These values have no error bar of their own. The potential has no spins, so magnetic order, its heat capacity and its coupling to the lattice are left out. No separate long-range electric term is added to the phonons, so the splitting of longitudinal from transverse optical modes is missing at Γ and rough near it.
